# Local structure and the atoms' vibrations: Fr3Pd5, polymorph S53

Fr3Pd5 is treated as an alloy, with no charges.

The potential here is PET-MAD (pet-mad-s v1.6.0), an open one that learned r²SCAN and covers these elements. It has no spin–orbit coupling, and no bar covers that. Fr is given a mass of 223.02, and the heat and damage of radioactive decay are left out.

Total scattering and X-ray absorption fine structure see distances between atoms, blurred by vibration. Neighbours tend to move together, so the blur is less than their separate motions would give. For two atoms joined by the unit vector d, the mean square relative displacement is σ² = d·U₁·d + d·U₂·d − 2⟨(d·u₁)(d·u₂)⟩, where U is an atom's own mean square displacement and the last term is summed over all the phonons with their phases.

## Polymorph S53

The phonons are PET-MAD's, from a supercell of 160 atoms and a mesh of 16×8×8 wave vectors. Distances are those of its static structure, with no thermal expansion.

### Near contacts

Each row is a set of contacts that symmetry makes equal, in the first shell of its two elements. Two elements are listed if their shortest distance is within 1.25 times the larger of their nearest-neighbour distances. A shell ends at the widest gap in their distances that begins within 1.35 times the shortest. σ² is in Å². The last column is the share of the two atoms' separate motion at 300 K that their moving together removes.

| Pair | Length (Å) | In the primitive cell | σ² at 20 K | σ² at 100 K | σ² at 200 K | σ² at 300 K | σ² at 450 K | σ² at 600 K | Correlation |
| --- | --- | --- | --- | --- | --- | --- | --- | --- | --- |
| Pd–Pd | 2.636 | 1 | 0.0018 | 0.0023 | 0.0036 | 0.0051 | 0.0075 | 0.0099 | 73% |
| Pd–Pd | 2.639 | 1 | 0.0018 | 0.0023 | 0.0036 | 0.0052 | 0.0075 | 0.0100 | 73% |
| Pd–Pd | 2.641 | 1 | 0.0018 | 0.0024 | 0.0037 | 0.0053 | 0.0077 | 0.0102 | 72% |
| Pd–Pd | 2.645 | 1 | 0.0018 | 0.0024 | 0.0038 | 0.0054 | 0.0079 | 0.0105 | 73% |
| Pd–Pd | 2.648 | 1 | 0.0019 | 0.0024 | 0.0039 | 0.0055 | 0.0081 | 0.0107 | 73% |
| Pd–Pd | 2.650 | 1 | 0.0019 | 0.0024 | 0.0039 | 0.0055 | 0.0080 | 0.0106 | 72% |
| Pd–Pd | 2.652 | 1 | 0.0018 | 0.0024 | 0.0038 | 0.0054 | 0.0080 | 0.0105 | 69% |
| Pd–Pd | 2.655 | 1 | 0.0019 | 0.0025 | 0.0041 | 0.0058 | 0.0085 | 0.0112 | 75% |
| Pd–Pd | 2.657 | 1 | 0.0019 | 0.0024 | 0.0039 | 0.0055 | 0.0081 | 0.0107 | 69% |
| Pd–Pd | 2.665 | 1 | 0.0019 | 0.0026 | 0.0043 | 0.0061 | 0.0089 | 0.0118 | 73% |
| Pd–Pd | 2.670 | 1 | 0.0019 | 0.0024 | 0.0039 | 0.0055 | 0.0081 | 0.0107 | 64% |
| Pd–Pd | 2.672 | 1 | 0.0019 | 0.0024 | 0.0039 | 0.0055 | 0.0080 | 0.0106 | 64% |
| Pd–Pd | 2.672 | 1 | 0.0019 | 0.0026 | 0.0042 | 0.0060 | 0.0087 | 0.0115 | 69% |
| Pd–Pd | 2.673 | 1 | 0.0019 | 0.0025 | 0.0040 | 0.0058 | 0.0084 | 0.0111 | 61% |
| Pd–Pd | 2.673 | 1 | 0.0019 | 0.0025 | 0.0040 | 0.0057 | 0.0083 | 0.0109 | 62% |
| Pd–Pd | 2.673 | 1 | 0.0019 | 0.0024 | 0.0039 | 0.0055 | 0.0081 | 0.0107 | 63% |
| Pd–Pd | 2.675 | 1 | 0.0019 | 0.0025 | 0.0039 | 0.0056 | 0.0082 | 0.0108 | 63% |
| Pd–Pd | 2.677 | 1 | 0.0019 | 0.0025 | 0.0041 | 0.0058 | 0.0085 | 0.0112 | 62% |
| Pd–Pd | 2.677 | 1 | 0.0019 | 0.0026 | 0.0042 | 0.0060 | 0.0087 | 0.0115 | 67% |
| Pd–Pd | 2.678 | 1 | 0.0019 | 0.0025 | 0.0040 | 0.0057 | 0.0084 | 0.0111 | 61% |
| Pd–Pd | 2.679 | 1 | 0.0019 | 0.0026 | 0.0042 | 0.0060 | 0.0088 | 0.0117 | 70% |
| Pd–Pd | 2.680 | 1 | 0.0019 | 0.0026 | 0.0042 | 0.0061 | 0.0089 | 0.0117 | 69% |
| Pd–Pd | 2.683 | 1 | 0.0019 | 0.0025 | 0.0039 | 0.0056 | 0.0081 | 0.0107 | 62% |
| Pd–Pd | 2.685 | 1 | 0.0019 | 0.0025 | 0.0039 | 0.0056 | 0.0082 | 0.0108 | 62% |
| Pd–Pd | 2.696 | 1 | 0.0020 | 0.0027 | 0.0043 | 0.0062 | 0.0091 | 0.0120 | 67% |
| Pd–Pd | 2.698 | 1 | 0.0020 | 0.0027 | 0.0044 | 0.0062 | 0.0091 | 0.0121 | 67% |
| Pd–Pd | 2.713 | 1 | 0.0022 | 0.0031 | 0.0052 | 0.0075 | 0.0111 | 0.0147 | 65% |
| Pd–Pd | 2.719 | 1 | 0.0022 | 0.0032 | 0.0054 | 0.0078 | 0.0114 | 0.0152 | 63% |
| Pd–Pd | 2.745 | 1 | 0.0024 | 0.0036 | 0.0062 | 0.0089 | 0.0132 | 0.0175 | 62% |
| Pd–Pd | 2.747 | 1 | 0.0024 | 0.0036 | 0.0063 | 0.0091 | 0.0134 | 0.0178 | 61% |
| Fr–Pd | 3.257 | 1 | 0.0027 | 0.0049 | 0.0090 | 0.0133 | 0.0198 | 0.0263 | 77% |
| Fr–Pd | 3.259 | 1 | 0.0027 | 0.0053 | 0.0097 | 0.0143 | 0.0213 | 0.0284 | 76% |
| Fr–Pd | 3.261 | 1 | 0.0028 | 0.0054 | 0.0100 | 0.0147 | 0.0220 | 0.0292 | 75% |
| Fr–Pd | 3.270 | 1 | 0.0028 | 0.0055 | 0.0102 | 0.0150 | 0.0224 | 0.0298 | 75% |
| Fr–Pd | 3.335 | 1 | 0.0030 | 0.0064 | 0.0120 | 0.0177 | 0.0264 | 0.0351 | 70% |
| Fr–Pd | 3.344 | 1 | 0.0031 | 0.0068 | 0.0128 | 0.0190 | 0.0284 | 0.0378 | 69% |
| Fr–Pd | 3.412 | 1 | 0.0035 | 0.0087 | 0.0167 | 0.0248 | 0.0371 | 0.0493 | 64% |
| Fr–Pd | 3.420 | 1 | 0.0037 | 0.0102 | 0.0196 | 0.0292 | 0.0436 | 0.0581 | 54% |
| Fr–Pd | 3.424 | 1 | 0.0037 | 0.0104 | 0.0199 | 0.0297 | 0.0444 | 0.0591 | 56% |
| Fr–Pd | 3.428 | 1 | 0.0037 | 0.0098 | 0.0189 | 0.0281 | 0.0420 | 0.0559 | 63% |
| Fr–Pd | 3.429 | 1 | 0.0033 | 0.0084 | 0.0161 | 0.0239 | 0.0357 | 0.0476 | 57% |
| Fr–Pd | 3.429 | 1 | 0.0033 | 0.0082 | 0.0156 | 0.0232 | 0.0346 | 0.0460 | 60% |
| Fr–Pd | 3.433 | 1 | 0.0034 | 0.0086 | 0.0163 | 0.0243 | 0.0363 | 0.0483 | 59% |
| Fr–Pd | 3.449 | 1 | 0.0036 | 0.0099 | 0.0190 | 0.0283 | 0.0423 | 0.0563 | 55% |
| Fr–Pd | 3.482 | 1 | 0.0037 | 0.0099 | 0.0190 | 0.0283 | 0.0422 | 0.0562 | 50% |
| Fr–Pd | 3.501 | 1 | 0.0036 | 0.0097 | 0.0186 | 0.0277 | 0.0414 | 0.0552 | 45% |
| Fr–Pd | 3.531 | 1 | 0.0043 | 0.0123 | 0.0238 | 0.0355 | 0.0531 | 0.0708 | 50% |
| Fr–Pd | 3.537 | 1 | 0.0042 | 0.0118 | 0.0228 | 0.0339 | 0.0507 | 0.0676 | 54% |
| Fr–Pd | 3.539 | 1 | 0.0044 | 0.0130 | 0.0251 | 0.0374 | 0.0560 | 0.0746 | 54% |
| Fr–Pd | 3.597 | 1 | 0.0045 | 0.0134 | 0.0260 | 0.0388 | 0.0580 | 0.0773 | 50% |
| Fr–Pd | 3.623 | 1 | 0.0050 | 0.0160 | 0.0311 | 0.0464 | 0.0695 | 0.0926 | 24% |
| Fr–Pd | 3.629 | 1 | 0.0052 | 0.0164 | 0.0320 | 0.0477 | 0.0714 | 0.0952 | 53% |
| Fr–Pd | 3.629 | 1 | 0.0047 | 0.0140 | 0.0272 | 0.0406 | 0.0607 | 0.0809 | 54% |
| Fr–Pd | 3.638 | 1 | 0.0057 | 0.0193 | 0.0379 | 0.0566 | 0.0847 | 0.1129 | 28% |
| Fr–Pd | 3.788 | 1 | 0.0060 | 0.0206 | 0.0404 | 0.0604 | 0.0904 | 0.1205 | 26% |
| Fr–Pd | 3.800 | 1 | 0.0041 | 0.0117 | 0.0225 | 0.0336 | 0.0502 | 0.0669 | 35% |
| Fr–Pd | 3.802 | 1 | 0.0041 | 0.0116 | 0.0225 | 0.0335 | 0.0501 | 0.0667 | 37% |
| Fr–Pd | 3.847 | 1 | 0.0055 | 0.0186 | 0.0364 | 0.0544 | 0.0814 | 0.1085 | 32% |
| Fr–Pd | 3.864 | 1 | 0.0054 | 0.0177 | 0.0346 | 0.0517 | 0.0774 | 0.1032 | 32% |
| Fr–Pd | 3.865 | 1 | 0.0058 | 0.0202 | 0.0397 | 0.0593 | 0.0887 | 0.1182 | 31% |
| Fr–Pd | 3.896 | 1 | 0.0042 | 0.0125 | 0.0242 | 0.0361 | 0.0539 | 0.0718 | 25% |
| Fr–Pd | 3.920 | 1 | 0.0046 | 0.0142 | 0.0275 | 0.0411 | 0.0614 | 0.0818 | 26% |

Where a shell is narrow, a measurement sees its thermal σ² and the static variance of its lengths added together. By kind, and split at any gap of over 0.2 Å, these are:

| Pair | Contacts in the primitive cell | Mean length (Å) | Static variance (Å²) | Thermal σ² at 20 K (Å²) | At 300 K | Range of lengths (Å) | Range of σ² at 300 K |
| --- | --- | --- | --- | --- | --- | --- | --- |
| Pd–Pd | 30 | 2.676 | 0.0007 | 0.0019 | 0.0060 | 2.636 to 2.747 | 0.0051 to 0.0091 |
| Fr–Pd | 32 | 3.551 | 0.0407 | 0.0041 | 0.0334 | 3.257 to 3.920 | 0.0133 to 0.0604 |

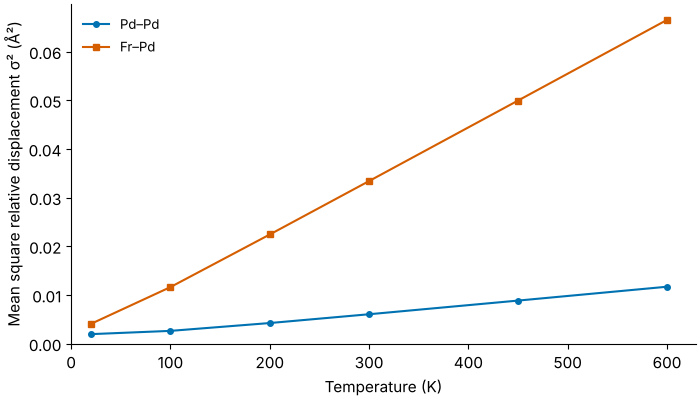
The mean σ² of each kind of near contact in S53. A stiff bond has a small value that rises slowly.

### Pair distribution

Every pair within 13.5 Å adds a Gaussian of variance σ² at its distance. With ρᵢⱼ(r) the pairs of two elements per Å and per atom, each counted from both of its atoms, ρ the atoms per Å³ and w an element's weight, G(r) = Σ wᵢ·wⱼ·ρᵢⱼ(r)/(⟨w⟩²·r) − 4πr·ρ. Here ρ = 1/35.892. For X-rays w is taken as the atomic number. At 300 K, in 1/Å²:

| r (Å) | X-rays |
| --- | --- |
| 1.20 | −0.42 |
| 1.30 | −0.46 |
| 1.40 | −0.49 |
| 1.50 | −0.53 |
| 1.60 | −0.56 |
| 1.70 | −0.60 |
| 1.80 | −0.63 |
| 1.90 | −0.67 |
| 2.00 | −0.70 |
| 2.10 | −0.74 |
| 2.20 | −0.77 |
| 2.30 | −0.81 |
| 2.40 | −0.83 |
| 2.50 | −0.50 |
| 2.60 | 1.76 |
| 2.70 | 2.66 |
| 2.80 | 0.11 |
| 2.90 | −0.88 |
| 3.00 | −0.94 |
| 3.10 | −0.64 |
| 3.20 | −0.03 |
| 3.30 | 0.52 |
| 3.40 | 0.67 |
| 3.50 | 0.51 |
| 3.60 | 0.20 |
| 3.70 | −0.09 |
| 3.80 | −0.30 |
| 3.90 | −0.43 |
| 4.00 | −0.49 |
| 4.10 | −0.47 |
| 4.20 | −0.36 |
| 4.30 | −0.10 |
| 4.40 | 0.41 |
| 4.50 | 1.15 |
| 4.60 | 1.76 |
| 4.70 | 1.44 |
| 4.80 | 0.75 |
| 4.90 | 0.38 |
| 5.00 | 0.17 |
| 5.10 | 0.33 |
| 5.20 | 0.70 |
| 5.30 | 0.62 |
| 5.40 | 0.06 |
| 5.50 | −0.42 |
| 5.60 | −0.61 |
| 5.70 | −0.73 |
| 5.80 | −0.83 |
| 5.90 | −0.86 |
| 6.00 | −0.79 |
| 6.10 | −0.64 |
| 6.20 | −0.52 |
| 6.30 | −0.51 |
| 6.40 | −0.63 |
| 6.50 | −0.75 |
| 6.60 | −0.76 |
| 6.70 | −0.51 |
| 6.80 | 0.11 |
| 6.90 | 0.83 |
| 7.00 | 1.11 |
| 7.10 | 0.63 |
| 7.20 | −0.07 |
| 7.30 | −0.34 |
| 7.40 | −0.32 |
| 7.50 | −0.23 |
| 7.60 | −0.09 |
| 7.70 | 0.20 |
| 7.80 | 0.55 |
| 7.90 | 0.59 |
| 8.00 | 0.37 |

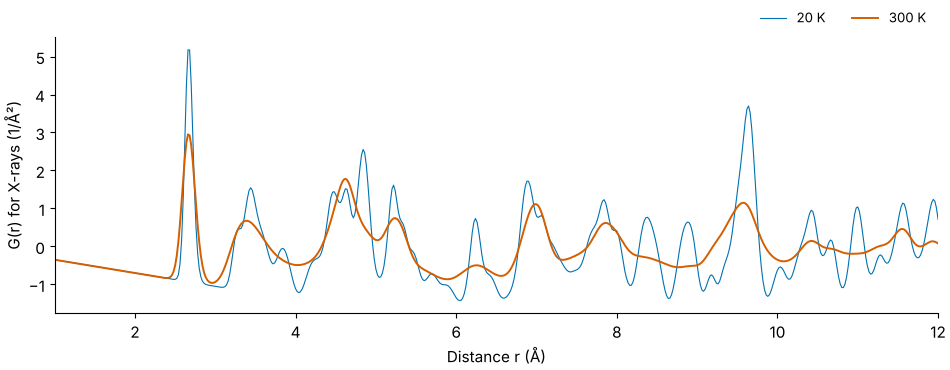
The reduced pair distribution function of S53 at 20 and 300 K, weighted for X-rays. The peaks' widths come from harmonic vibration alone, with no instrument's blur.

### Kinetic energies and isotopes

An atom's kinetic energy K is half of its share of every mode's energy, and its mean force constant is its mass times its mean square angular frequency. K exceeds the classical 3kT/2 by an amount that, when hot, goes as the force constant over the mass, so among one element's sites the stiffest draws the heavy isotopes most. Modes too soft to count elsewhere are given their classical energy here. For a nominal isotope one unit heavier than the element's mean mass m, whether or not it has one, ln β = (K/kT − 3/2)/(m + 1), to first order in the mass. For the first site below at 300 K that is (40.164/25.852 − 1.5)/(106.42 + 1) = 0.50×10⁻³. Between two phases at equilibrium the difference of their 1000 ln β is the vibrational part of the fractionation, per thousand. In the heaviest elements the nucleus's size matters more.

| Element | Atoms | Nearest neighbour (Å) | K at 20 K (meV) | K at 300 K | K at 600 K | Force constant (N/m) | 1000 ln β at 300 K | At 600 K |
| --- | --- | --- | --- | --- | --- | --- | --- | --- |
| Pd | 1 | 2.641 | 11.747 | 40.164 | 78.255 | 118 | 0.50 | 0.13 |
| Pd | 1 | 2.648 | 11.916 | 40.240 | 78.294 | 125 | 0.53 | 0.13 |
| Pd | 1 | 2.636 | 11.622 | 40.230 | 78.289 | 124 | 0.52 | 0.13 |
| Pd | 1 | 2.650 | 11.463 | 40.090 | 78.217 | 112 | 0.47 | 0.12 |
| Pd | 1 | 2.645 | 12.004 | 40.233 | 78.290 | 124 | 0.52 | 0.13 |
| Pd | 1 | 2.641 | 11.980 | 40.234 | 78.291 | 124 | 0.52 | 0.13 |
| Pd | 1 | 2.648 | 11.418 | 40.091 | 78.218 | 112 | 0.47 | 0.12 |
| Pd | 1 | 2.636 | 11.695 | 40.234 | 78.291 | 124 | 0.52 | 0.13 |
| Pd | 1 | 2.645 | 11.685 | 40.147 | 78.246 | 117 | 0.49 | 0.12 |
| Pd | 1 | 2.650 | 11.915 | 40.241 | 78.294 | 125 | 0.53 | 0.13 |
| Fr | 1 | 3.270 | 4.666 | 38.962 | 77.648 | 33 | 0.03 | 0.01 |
| Fr | 1 | 3.335 | 4.522 | 38.950 | 77.642 | 30 | 0.03 | 0.01 |
| Fr | 1 | 3.259 | 4.504 | 38.948 | 77.641 | 30 | 0.03 | 0.01 |
| Fr | 1 | 3.261 | 4.620 | 38.956 | 77.645 | 32 | 0.03 | 0.01 |
| Fr | 1 | 3.257 | 4.603 | 38.957 | 77.646 | 32 | 0.03 | 0.01 |
| Fr | 1 | 3.344 | 4.454 | 38.943 | 77.639 | 29 | 0.03 | 0.01 |

## Limits

As a test, six supercells were drawn from the harmonic phonons' own distribution of displacements, with zero-point motion. This is the rms force that the harmonic constants miss in them, as a share of the whole, at the first of 100, 300 and 600 K where it passes 40%. A large share need not shift an element's mean frequency much.

| T (K) | All atoms of S53 | Pd | Fr |
| --- | --- | --- | --- |
| 300 | 31% | 28% | 43% |

The motion is harmonic, so the peaks are symmetric. These values have no error bar of their own. With the force constants interpolated between the supercell's own wave vectors, S53 has imaginary modes down to 0.27i THz, which are left out of any sum that meets them. At q = (1/2, 1/2, 1/2) in the conventional cell's reciprocal axes, interpolation gives 0.27i THz, and a supercell that holds that wave vector gives 0.26i THz. So the potential has a weak instability there, and values that hang on the lowest modes are unsure. For Fr in S53 43% of the rms force isn't harmonic at 300 K, so that element's motion is rough from there. The list of Fr–Pd contacts stops at a gap after 3.920 Å. The next, at 4.166 Å, is still a close one, so the count doesn't give the coordination number. No neutron scattering length is tabulated for Fr in pymatgen, so no G(r) is given for neutrons.
